# Growing a film: the amorphous limit and substrates: GdMnSbO5, polymorph S2

The nominal charges in GdMnSbO5 are Gd +3, Mn +2, Sb +5 and O -2.

Five copies of S1, of 96 atoms each, were melted in the learned potential at 4000 K, which is superheated and no melting point, and held there for 8 ps. Each liquid was relaxed as it stood, and also cooled from 3000 to 800 K at 68.8 K/ps and then relaxed.

To melt it, the crystal was expanded and heated in steps. The slowest element's mean square displacement in each step, as the median of the five, and then in each held liquid over its second half:
```
1200 K  0.14 Å²
1600 K  0.11 Å²
2000 K  0.15 Å²
2500 K  1.15 Å²
3200 K  4.73 Å²
4000 K  8.28 Å²
in the liquids: 15.6 29.6 14.7 12.3 10.9 Å²
```

Energies in meV/atom at 0 K. Strongest Bragg peak (S1 has 0.67; above 0.5 not counted as a glass). Share of the nominal anions bonded to another one.
```
melt  quench   E - E(S1)  V/V(S1)  Bragg peak  paired anions
   1  at once     +292.5     1.17        0.18           0.07
   2  at once     +213.5     1.15        0.16           0.00
   3  at once     +225.9     1.14        0.21           0.03
   4  at once     +244.7     1.14        0.30           0.03
   5  at once     +221.8     1.13        0.16           0.00
   1  cooled      +171.4     1.09        0.12           0.00
   2  cooled      +167.3     1.13        0.12           0.00
   3  cooled      +152.1     1.08        0.24           0.00
   4  cooled      +173.3     1.13        0.21           0.00
   5  cooled      +169.8     1.15        0.15           0.00
at once: 5 glasses, lowest +213.5, mean +239.7, standard deviation 31.7
cooled: 5 glasses, lowest +152.1, mean +166.8, standard deviation 8.5
```

The samples are small and were cooled in picoseconds, so a real amorphous film would lie lower, and the limit is an upper bound. The standard deviation is between melts, and leaves out the error of the potential. Only lattices were compared, with nothing calculated of the interface or of reactions at it. Matches in large cells often arise by chance. The potential's own check rates its energies of these glasses as unusually uncertain.

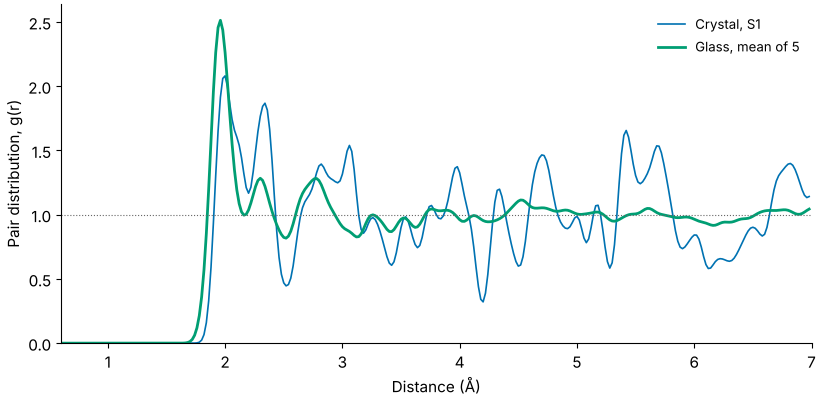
The pair distribution of all atoms in S1 and in the cooled glasses, broadened by 0.05 Å.

Each close polymorph's matches follow. Planes are indexed in the conventional cell on the first line, and a positive strain stretches the film.

```
S2: Pna2_1, a b c 7.253 5.268 10.158, angles 90.0 90.0 90.0, from DFT, at this ordering's positions with shared sites taken as one
substrate  face        film plane  cells, film:substrate  area (Å²)  film's strains (%)
MgO        (1 1 0)     (0 0 1)                       1:3       37.2  -0.02 -2.68
InP        (1 1 0)     (0 1 0)                       1:3       73.5  +0.38 -0.59
SiC        (0 0 0 1)   (1 0 1)                       1:8       65.5  +1.06 -1.48
AlN        (0 0 0 1)   (1 0 1)                       1:8       66.6  +1.96 -0.60
Al2O3      (0 1 -1 2)  (0 0 1)                       2:3       72.9  -1.77 -2.87
Cu         (1 1 1)     (1 1 0)                      1:16       87.8  -0.85 -2.70
substrates that match: 12 of 29, the first 6 shown
```

```
S3: P2_12_12_1, a b c 5.200 7.286 10.226, angles 90.0 90.0 90.0, from DFT
substrate  face        film plane  cells, film:substrate  area (Å²)  film's strains (%)
MgO        (1 1 0)     (0 0 1)                       1:3       37.2  -0.47 -1.40
InP        (1 1 0)     (1 0 0)                       1:3       73.5  -0.29 -1.04
Al2O3      (0 1 -1 2)  (0 0 1)                       2:3       72.9  -1.59 -2.21
SiC        (0 0 0 1)   (0 1 1)                       1:8       65.5  +2.39 -2.07
Cu         (1 1 1)     (1 1 0)                      1:16       87.8  -1.51 -2.56
Au         (1 1 1)     (1 1 0)                      1:12       87.5  -1.71 -2.76
substrates that match: 12 of 29, the first 6 shown
```

```
F2: P2_1/c, a b c 5.402 5.679 13.578, angles 90.0 112.1 90.0, from DFT, at this ordering's positions with shared sites taken as one
substrate  face        film plane  cells, film:substrate  area (Å²)  film's strains (%)
NaCl       (0 0 1)     (0 0 1)                       1:2       30.8  +2.76 -2.25
SrTiO3     (0 0 1)     (0 0 1)                       1:2       30.4  +2.02 -2.96
CaF2       (1 1 0)     (0 0 1)                       2:3       62.1  +1.09 +0.20
Si         (1 1 0)     (0 0 1)                       2:3       62.6  +1.50 +0.60
GaP        (1 1 0)     (0 0 1)                       2:3       62.8  +1.58 +0.68
AlN        (0 0 0 1)   (0 1 0)                       1:8       66.6  +0.29 -2.26
substrates that match: 9 of 29, the first 6 shown
```

Those substrates' conventional cells, in Å, as relaxed in r²SCAN+rVV10:
```
MgO      Fm-3m     4.187 4.187 4.187
InP      F-43m     5.887 5.887 5.887
SiC      P6_3mc    3.074 3.074 10.063
AlN      P6_3mc    3.101 3.101 4.969
Al2O3    R-3c      4.750 4.750 12.962
Cu       Fm-3m     3.561 3.561 3.561
Au       Fm-3m     4.103 4.103 4.103
NaCl     Fm-3m     5.551 5.551 5.551
SrTiO3   Pm-3m     3.897 3.897 3.897
CaF2     Fm-3m     5.413 5.413 5.413
Si       Fd-3m     5.434 5.434 5.434
GaP      F-43m     5.439 5.439 5.439
```
